# Polymorphs under pressure: Li2Pb3XeO9, polymorph S74

DFT here is VASP in r²SCAN+rVV10.

The nominal charges in Li2Pb3XeO9 are Li +1, Pb +4, Xe +4 and O -2.

## The polymorphs of Li2Pb3XeO9 under pressure

Pressure favours the denser polymorph, since its free energy rises at a rate equal to its volume. All are counted from S74, which has the lowest free energy at 300 K among those calculated in DFT, though it need not have the lowest static energy. To first order, one that lies ΔF above it and differs in volume by ΔV overtakes it at P = −ΔF/ΔV, where one GPa times one Å³ is 6.2415 meV. The static energy ΔE gives a second estimate, without vibrations or the orderings' entropy.

No new runs are needed for this. A static energy is that of the polymorph's lowest state, as it was relaxed for the ranking in r²SCAN+rVV10 without a U and with spins started parallel, with no spin–orbit coupling, and a volume is the mean over its states by their shares at 300 K. The free energies are those of the polymorphs' ranking, which adds the learned potential's harmonic vibrations and the orderings' entropy to DFT's energies. A relaxation settles a volume only roughly, so a ΔV within a chosen 0.5%, here 0.092 Å³/atom, is taken to leave the crossing unresolved.

| polymorph | volume (Å³/atom) | ΔV (Å³/atom) | ΔF at 300 K (meV/atom) | static ΔE (meV/atom) | crossing at 300 K (GPa) | static crossing (GPa) |
| --- | --- | --- | --- | --- | --- | --- |
| S74 | 18.326 | 0.000 | 0.00 | 0.00 | — | — |
| S47 | 18.272 | -0.054 | +0.74 | +0.12 | unresolved | unresolved |
| S98 | 18.741 | +0.415 | +0.99 | +3.69 | none | none |
| S667 | 19.127 | +0.801 | +3.63 | +18.37 | none | none |
| S410 | 18.597 | +0.271 | +4.57 | +9.93 | none | none |
| S4 | 17.922 | -0.404 | +11.81 | +5.94 | 4.68 | 2.36 |
| S2 | 18.014 | -0.312 | +12.21 | +5.72 | 6.27 | 2.94 |
| S7 | 18.103 | -0.223 | +12.37 | +6.09 | 8.89 | 4.38 |
| S5 | 17.956 | -0.370 | +12.66 | +6.12 | 5.48 | 2.65 |
| S3 | 18.027 | -0.299 | +12.90 | +6.51 | 6.91 | 3.49 |
| S1 | 18.084 | -0.242 | +12.95 | +6.10 | 8.57 | 4.04 |
| S6 | 18.168 | -0.158 | +13.59 | +7.14 | 13.78 | 7.24 |
| S8 | 18.209 | -0.117 | +13.69 | +6.84 | 18.75 | 9.37 |
| S198 | 16.522 | -1.804 | +32.46 | +14.76 | 2.88 | 1.31 |

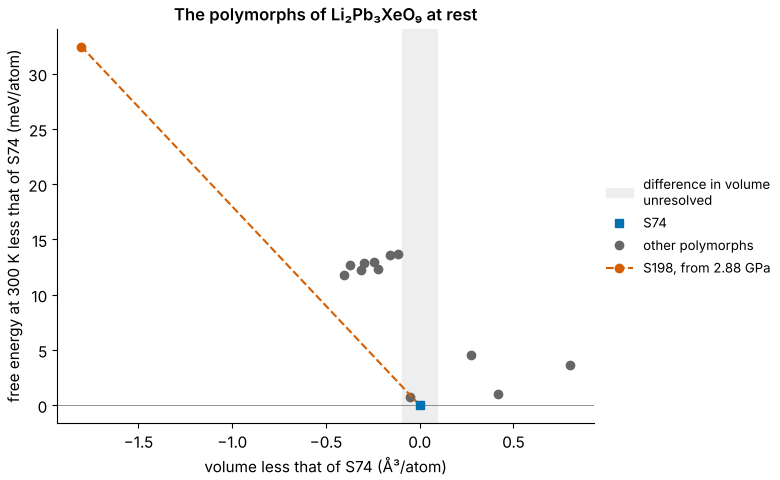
Each polymorph's free energy at 300 K against its static volume, both counted from those of S74. Pressure favours the points to the left. A dashed line leads to each polymorph that takes over, and its steepness is proportional to the pressure at which it does.

First order neglects that two polymorphs may compress differently, so it holds only at a pressure that is small beside the bulk modulus. At 300 K, S198 takes over from S74 at 32.46/(1.804 × 6.2415) = 2.88 GPa. Moving their difference in volume by 0.092 either way makes that 2.74 to 3.04 GPa, and each meV per atom of error in their free energies moves it by 0.09 GPa. Allowing for a volume that is up to 0.092 Å³/atom smaller than calculated, S47 might overtake S74 below 2.88 GPa.

### How far to trust it

The thermal terms are the learned potential's and harmonic, which is poor for a polymorph with soft modes, and nothing here measures their error. The volumes are static ones at rest, so thermal expansion is left out. Only polymorphs that were calculated in DFT are compared, so a denser one that is high at rest would be missed, and so would decomposition into other compounds. The first-order comparison has no U, whose effect on that order wasn't calculated.

## Warnings and later runs

These are from the report's output for this calculation, and apply here too.

warning: There is no bulk modulus for S74, so how far first order holds is unknown.
